# Raman spectrum: Ca2GaBr3O10, polymorph S15

The nominal charges in Ca2GaBr3O10 are Ca +2, Ga +1, Br +5 and O -2.

## The Raman tensors

A vibration scatters light if it changes the polarisability. The modes are from r²SCAN+rVV10. Each allowed mode was frozen in, by 0.03 Å for the atom that moves most and in both senses, and ε∞ was calculated for both in HSE06, in our DFT code, on a mesh of 3×2×1 k-points. The slope of the polarisability is V/4π times that of ε∞, and was averaged over the symmetry. This took the place of third-order perturbation theory, which was used only without spin.

The log of the vibrations tells of the spins. In the relaxation for the vibrations an atom moved by 0.73 Å, so this structure differs from the one that VASP relaxed.

Our DFT code returned these values of ε∞, as xx, yy, zz, yz, xz and xy, with the normal coordinate Q in Å √amu:

| cm⁻¹ | Symmetry | Q | At +Q | At −Q |
| --- | --- | --- | --- | --- |
| 22.1 | A | 0.2295 | 2.446384 2.548902 2.286334 0.006736 -0.013461 -0.010422 | 2.447332 2.547491 2.286766 0.007203 -0.012968 -0.010813 |
| 24.0 | A | 0.2587 | 2.447031 2.546457 2.288835 0.007682 -0.013058 -0.009962 | 2.446720 2.550000 2.284354 0.006255 -0.013364 -0.011288 |
| 27.8 | A | 0.3186 | 2.446888 2.549027 2.285940 0.006778 -0.013234 -0.010833 | 2.446823 2.547374 2.287135 0.007157 -0.013198 -0.010419 |
| 30.0 | A | 0.2782 | 2.446920 2.549565 2.284049 0.006632 -0.013201 -0.010820 | 2.446816 2.546868 2.289116 0.007284 -0.013230 -0.010430 |
| 33.9 | A | 0.2649 | 2.446795 2.548438 2.286219 0.007369 -0.012215 -0.010459 | 2.446931 2.547989 2.286901 0.006577 -0.014243 -0.010767 |
| 34.7 | A | 0.2701 | 2.446820 2.547974 2.287457 0.007238 -0.012792 -0.010154 | 2.446890 2.548415 2.285631 0.006707 -0.013644 -0.011087 |
| 36.2 | A | 0.3534 | 2.447792 2.548818 2.285081 0.006917 -0.012940 -0.010688 | 2.446016 2.547635 2.288138 0.007027 -0.013470 -0.010562 |
| 40.4 | A | 0.2883 | 2.447750 2.547933 2.285303 0.006559 -0.013871 -0.011160 | 2.445973 2.548467 2.287800 0.007403 -0.012557 -0.010089 |
| 41.1 | A | 0.3427 | 2.447700 2.546867 2.287367 0.007289 -0.013409 -0.010395 | 2.446059 2.549570 2.285777 0.006644 -0.013043 -0.010841 |
| 45.1 | A | 0.3961 | 2.446487 2.548603 2.285668 0.006742 -0.012960 -0.009799 | 2.447305 2.547856 2.287531 0.007181 -0.013469 -0.011472 |
| 47.4 | A | 0.3084 | 2.446832 2.547963 2.285989 0.006762 -0.013599 -0.010892 | 2.446920 2.548473 2.287169 0.007176 -0.012828 -0.010346 |
| 49.3 | A | 0.4478 | 2.447448 2.548485 2.286161 0.007637 -0.012239 -0.010751 | 2.446335 2.547947 2.286977 0.006299 -0.014181 -0.010472 |
| 51.4 | A | 0.3260 | 2.446857 2.549292 2.284694 0.006538 -0.013731 -0.011141 | 2.446883 2.547154 2.288467 0.007402 -0.012709 -0.010108 |
| 55.1 | A | 0.3005 | 2.446906 2.549003 2.285147 0.006793 -0.014246 -0.011024 | 2.446890 2.547445 2.288051 0.007154 -0.012156 -0.010214 |
| 56.6 | A | 0.3445 | 2.446226 2.547338 2.287945 0.007171 -0.013059 -0.010869 | 2.447696 2.549166 2.285341 0.006768 -0.013294 -0.010408 |
| 57.5 | A | 0.2936 | 2.448149 2.547715 2.285393 0.006043 -0.012948 -0.012128 | 2.445814 2.548854 2.288009 0.007881 -0.013433 -0.009110 |
| 61.5 | A | 0.3746 | 2.446724 2.548897 2.286297 0.007001 -0.013654 -0.011137 | 2.447148 2.547644 2.287076 0.006916 -0.012712 -0.010134 |
| 64.2 | A | 0.3400 | 2.446412 2.549264 2.285823 0.006931 -0.012737 -0.010957 | 2.447386 2.547244 2.287452 0.007035 -0.013665 -0.010286 |
| 64.4 | A | 0.4061 | 2.446715 2.546895 2.289483 0.007501 -0.013679 -0.009859 | 2.447195 2.549656 2.283811 0.006412 -0.012684 -0.011408 |
| 66.6 | A | 0.2067 | 2.446391 2.548546 2.286437 0.006993 -0.013395 -0.009806 | 2.447413 2.547945 2.286782 0.006925 -0.013064 -0.011467 |
| 68.3 | A | 0.2067 | 2.446508 2.548723 2.287127 0.007426 -0.012955 -0.010191 | 2.447248 2.547731 2.286062 0.006499 -0.013461 -0.011038 |
| 70.2 | A | 0.3103 | 2.446728 2.548171 2.288261 0.007360 -0.014289 -0.009474 | 2.447158 2.548419 2.285109 0.006565 -0.012096 -0.011756 |
| 70.4 | A | 0.2836 | 2.446432 2.546649 2.289931 0.007827 -0.011861 -0.010397 | 2.447356 2.549973 2.283590 0.006047 -0.014569 -0.010837 |
| 72.1 | A | 0.3350 | 2.446018 2.548438 2.287581 0.007569 -0.011834 -0.010816 | 2.447865 2.548096 2.285727 0.006336 -0.014566 -0.010480 |
| 73.8 | A | 0.2928 | 2.447251 2.549124 2.283957 0.007178 -0.014202 -0.010697 | 2.446621 2.547456 2.289423 0.006753 -0.012171 -0.010538 |
| 75.7 | A | 0.3246 | 2.446757 2.548517 2.285459 0.008104 -0.012808 -0.009649 | 2.447163 2.548091 2.287994 0.005834 -0.013519 -0.011633 |
| 77.1 | A | 0.2639 | 2.446199 2.548185 2.288145 0.006573 -0.013722 -0.010616 | 2.447630 2.548335 2.285114 0.007385 -0.012688 -0.010654 |
| 78.5 | A | 0.3611 | 2.448852 2.546715 2.286772 0.006221 -0.013787 -0.011880 | 2.445134 2.549947 2.286708 0.007709 -0.012619 -0.009415 |
| 81.6 | A | 0.2447 | 2.446967 2.547353 2.288396 0.006971 -0.012108 -0.010135 | 2.446849 2.549243 2.285051 0.006905 -0.014312 -0.011155 |
| 82.1 | A | 0.3024 | 2.447524 2.547794 2.286901 0.006081 -0.014067 -0.009337 | 2.446478 2.548773 2.286567 0.007867 -0.012362 -0.011930 |
| 84.6 | A | 0.3210 | 2.447394 2.548719 2.285648 0.006732 -0.013082 -0.011145 | 2.446425 2.547772 2.287589 0.007220 -0.013387 -0.010095 |
| 86.9 | A | 0.2306 | 2.447122 2.547375 2.288614 0.006241 -0.013105 -0.010398 | 2.446615 2.549167 2.284647 0.007746 -0.013339 -0.010843 |
| 89.2 | A | 0.3780 | 2.446066 2.549185 2.287997 0.008035 -0.014593 -0.009951 | 2.447980 2.547536 2.285640 0.005965 -0.011886 -0.011285 |
| 90.4 | A | 0.3110 | 2.447503 2.547464 2.287568 0.008694 -0.014421 -0.011562 | 2.446365 2.549271 2.286160 0.005342 -0.012052 -0.009692 |
| 91.0 | A | 0.2438 | 2.447440 2.549851 2.283847 0.008502 -0.013897 -0.011336 | 2.446373 2.546739 2.289671 0.005476 -0.012538 -0.009924 |
| 92.6 | A | 0.4279 | 2.446096 2.550176 2.284258 0.005564 -0.012929 -0.009579 | 2.447750 2.546385 2.289137 0.008351 -0.013525 -0.011646 |
| 95.7 | A | 0.4516 | 2.447006 2.549633 2.284563 0.007185 -0.013782 -0.013185 | 2.447024 2.547161 2.289387 0.006757 -0.012670 -0.008071 |
| 96.9 | A | 0.2991 | 2.447220 2.547646 2.287331 0.007434 -0.013592 -0.010930 | 2.446571 2.548858 2.285971 0.006464 -0.012890 -0.010297 |
| 97.9 | A | 0.3750 | 2.447366 2.546791 2.287996 0.006098 -0.013758 -0.011215 | 2.446624 2.550005 2.285749 0.007800 -0.012724 -0.010050 |
| 99.5 | A | 0.3296 | 2.446649 2.546383 2.288570 0.007985 -0.014008 -0.010567 | 2.447171 2.550291 2.284864 0.006032 -0.012476 -0.010667 |
| 101.5 | A | 0.4930 | 2.445607 2.549286 2.289657 0.007422 -0.012765 -0.010804 | 2.448422 2.547512 2.283989 0.006589 -0.013660 -0.010358 |
| 102.3 | A | 0.3838 | 2.447722 2.547700 2.287891 0.007391 -0.014379 -0.009977 | 2.446156 2.548911 2.285630 0.006576 -0.012069 -0.011228 |
| 103.7 | A | 0.3991 | 2.446770 2.546912 2.287112 0.007233 -0.013146 -0.010348 | 2.447061 2.549600 2.286128 0.006696 -0.013279 -0.010921 |
| 104.3 | A | 0.2471 | 2.447076 2.547605 2.286806 0.006971 -0.013145 -0.009991 | 2.446738 2.548943 2.286506 0.007010 -0.013320 -0.011213 |
| 105.8 | A | 0.4364 | 2.447045 2.547895 2.287120 0.007145 -0.012402 -0.011315 | 2.446821 2.548840 2.286354 0.006857 -0.014102 -0.009903 |
| 108.7 | A | 0.2480 | 2.447134 2.546888 2.288413 0.006892 -0.013559 -0.011350 | 2.446738 2.549662 2.284875 0.007056 -0.012911 -0.009861 |
| 110.4 | A | 0.2351 | 2.446431 2.547795 2.286293 0.006768 -0.011853 -0.010154 | 2.447352 2.548699 2.287003 0.007209 -0.014607 -0.011081 |
| 112.6 | A | 0.2777 | 2.445574 2.548791 2.285596 0.006974 -0.012440 -0.010045 | 2.448409 2.547780 2.287732 0.006947 -0.014046 -0.011112 |
| 113.8 | A | 0.4364 | 2.445162 2.544437 2.286558 0.006195 -0.016382 -0.011199 | 2.448935 2.552270 2.286935 0.007706 -0.010149 -0.009954 |
| 115.5 | A | 0.3729 | 2.447175 2.547113 2.292618 0.005622 -0.014833 -0.010942 | 2.446770 2.549485 2.280842 0.008362 -0.011666 -0.010274 |
| 116.3 | A | 0.2242 | 2.447233 2.548163 2.287023 0.007341 -0.014528 -0.008635 | 2.446695 2.548396 2.286305 0.006548 -0.011918 -0.012593 |
| 117.6 | A | 0.3033 | 2.447273 2.547133 2.290510 0.006815 -0.014141 -0.011226 | 2.446469 2.549370 2.282776 0.007171 -0.012303 -0.009994 |
| 119.4 | A | 0.2117 | 2.447251 2.547582 2.287305 0.006581 -0.012392 -0.010452 | 2.446482 2.548809 2.285803 0.007354 -0.014025 -0.010786 |
| 120.3 | A | 0.3612 | 2.446184 2.549815 2.285939 0.006602 -0.013705 -0.010500 | 2.447671 2.546655 2.287253 0.007340 -0.012718 -0.010765 |
| 122.6 | A | 0.3688 | 2.447395 2.547223 2.288468 0.007488 -0.013276 -0.011000 | 2.446406 2.549221 2.284634 0.006450 -0.013162 -0.010228 |
| 125.2 | A | 0.1785 | 2.447193 2.547059 2.288522 0.007595 -0.013468 -0.011260 | 2.446647 2.549485 2.284781 0.006319 -0.012993 -0.009976 |
| 134.7 | A | 0.1594 | 2.446724 2.547652 2.287485 0.006479 -0.013360 -0.010793 | 2.446950 2.548763 2.285630 0.007496 -0.013065 -0.010442 |
| 137.1 | A | 0.3203 | 2.446901 2.548300 2.286452 0.007259 -0.013202 -0.010449 | 2.446703 2.548056 2.286575 0.006686 -0.013259 -0.010795 |
| 148.4 | A | 0.3735 | 2.447243 2.549635 2.286559 0.007093 -0.013339 -0.010524 | 2.446501 2.546844 2.286490 0.006843 -0.013095 -0.010713 |
| 159.4 | A | 0.3657 | 2.445154 2.546328 2.284283 0.006805 -0.012707 -0.010587 | 2.448551 2.550149 2.288838 0.007145 -0.013743 -0.010660 |
| 166.8 | A | 0.3454 | 2.446926 2.548236 2.286552 0.006844 -0.013249 -0.010383 | 2.446737 2.548131 2.286516 0.007096 -0.013169 -0.010859 |
| 180.1 | A | 0.3359 | 2.447383 2.548731 2.286828 0.007028 -0.013519 -0.010705 | 2.446223 2.547601 2.286222 0.006917 -0.012885 -0.010530 |
| 183.8 | A | 0.3438 | 2.446689 2.547865 2.285873 0.006928 -0.013168 -0.009742 | 2.446892 2.548395 2.287179 0.007000 -0.013274 -0.011498 |
| 186.2 | A | 0.4609 | 2.447137 2.549690 2.288757 0.007020 -0.013234 -0.010406 | 2.446585 2.546880 2.284418 0.006941 -0.013198 -0.010846 |
| 201.4 | A | 0.3720 | 2.447905 2.549609 2.288097 0.006843 -0.013866 -0.010692 | 2.445718 2.546752 2.284997 0.007101 -0.012569 -0.010556 |
| 213.8 | A | 0.3354 | 2.446634 2.547674 2.285813 0.007127 -0.013228 -0.010608 | 2.446985 2.548603 2.287232 0.006811 -0.013189 -0.010616 |
| 218.0 | A | 0.3056 | 2.447355 2.550617 2.289049 0.006876 -0.013505 -0.010672 | 2.446243 2.545633 2.283972 0.007066 -0.012936 -0.010588 |
| 230.6 | A | 0.4327 | 2.443910 2.546220 2.281439 0.006818 -0.013711 -0.010426 | 2.449790 2.550161 2.291775 0.007117 -0.012721 -0.010831 |
| 231.8 | A | 0.3198 | 2.446814 2.548180 2.286525 0.006579 -0.013321 -0.010181 | 2.446930 2.548236 2.286564 0.007357 -0.013122 -0.011056 |
| 255.0 | A | 0.1943 | 2.448810 2.548824 2.287062 0.006983 -0.013197 -0.010743 | 2.445013 2.547727 2.286066 0.006965 -0.013234 -0.010507 |
| 257.7 | A | 0.2326 | 2.446647 2.548184 2.286404 0.006732 -0.013229 -0.011294 | 2.447204 2.548378 2.286757 0.007200 -0.013210 -0.009937 |
| 272.2 | A | 0.4558 | 2.447255 2.548403 2.286536 0.006365 -0.013196 -0.010008 | 2.447075 2.548446 2.286858 0.007579 -0.013195 -0.011254 |
| 285.5 | A | 0.4042 | 2.446634 2.548910 2.284985 0.006764 -0.013309 -0.010495 | 2.447452 2.547828 2.288406 0.007195 -0.013104 -0.010743 |
| 294.2 | A | 0.2674 | 2.447043 2.548361 2.286710 0.006042 -0.013162 -0.009922 | 2.446941 2.548244 2.286479 0.007907 -0.013229 -0.011315 |
| 304.7 | A | 0.4883 | 2.448433 2.548442 2.291097 0.006727 -0.013495 -0.010707 | 2.445825 2.548433 2.282691 0.007247 -0.012912 -0.010530 |
| 343.7 | A | 0.2066 | 2.446918 2.548235 2.286586 0.005819 -0.013256 -0.009765 | 2.446984 2.548397 2.286574 0.008118 -0.013189 -0.011478 |
| 350.7 | A | 0.1890 | 2.448439 2.548834 2.286604 0.006896 -0.012861 -0.010546 | 2.445467 2.547789 2.286498 0.007050 -0.013560 -0.010691 |
| 403.8 | A | 0.1962 | 2.446879 2.548303 2.286558 0.007095 -0.013171 -0.011900 | 2.446901 2.548118 2.286553 0.006845 -0.013244 -0.009341 |
| 436.6 | A | 0.2475 | 2.446186 2.546772 2.286116 0.006951 -0.011865 -0.010651 | 2.447725 2.549903 2.287075 0.006996 -0.014541 -0.010588 |
| 462.2 | A | 0.1973 | 2.447015 2.548363 2.286577 0.006153 -0.013235 -0.010036 | 2.447010 2.548357 2.286539 0.007789 -0.013259 -0.011202 |
| 499.8 | A | 0.2566 | 2.443548 2.547934 2.285180 0.006864 -0.013452 -0.010716 | 2.450864 2.549219 2.288552 0.007094 -0.012962 -0.010526 |
| 619.7 | A | 0.1873 | 2.446878 2.548244 2.286563 0.007785 -0.013221 -0.010520 | 2.446844 2.548261 2.286536 0.006153 -0.013213 -0.010718 |
| 631.9 | A | 0.1968 | 2.449348 2.549889 2.288107 0.006976 -0.013374 -0.010568 | 2.444393 2.546562 2.284990 0.006960 -0.013062 -0.010673 |
| 680.6 | A | 0.2035 | 2.445544 2.543756 2.284539 0.006934 -0.013985 -0.010700 | 2.448300 2.553244 2.288635 0.007007 -0.012393 -0.010538 |
| 748.4 | A | 0.1761 | 2.447234 2.548530 2.286601 0.006484 -0.013209 -0.010714 | 2.447267 2.548306 2.286539 0.007459 -0.013262 -0.010528 |
| 1602.1 | A | 0.1702 | 2.451598 2.553359 2.293769 0.009117 -0.012579 -0.012819 | 2.443511 2.544110 2.281219 0.005176 -0.013466 -0.008933 |
| 1605.5 | A | 0.1804 | 2.450265 2.555388 2.296100 0.004719 -0.013728 -0.010493 | 2.443973 2.541764 2.278369 0.008795 -0.012753 -0.010756 |
| 1606.3 | A | 0.2004 | 2.445362 2.549842 2.286059 0.010099 -0.011862 -0.010935 | 2.448729 2.547424 2.288071 0.004076 -0.014677 -0.010275 |
| 1607.0 | A | 0.2489 | 2.441872 2.540119 2.275677 0.004087 -0.009935 -0.011351 | 2.453087 2.557652 2.299799 0.009757 -0.017178 -0.009730 |
| 1608.4 | A | 0.2171 | 2.446807 2.549541 2.289415 0.011108 -0.013164 -0.012700 | 2.447799 2.547748 2.285615 0.002977 -0.013821 -0.008553 |
| 1609.1 | A | 0.1791 | 2.449930 2.551937 2.291367 0.006643 -0.011369 -0.012429 | 2.444388 2.545012 2.282681 0.007049 -0.014720 -0.009017 |
| 1610.5 | A | 0.1790 | 2.445059 2.543837 2.280971 0.009590 -0.013843 -0.010242 | 2.448798 2.553071 2.292874 0.004055 -0.012546 -0.011022 |
| 1610.7 | A | 0.1757 | 2.446890 2.546393 2.284173 0.003446 -0.013621 -0.010583 | 2.446980 2.550521 2.289674 0.010839 -0.012820 -0.010648 |

So the Raman tensors, in Å²/√amu, are as follows, with one for each partner of a degenerate mode.

| cm⁻¹ | Symmetry | xx | yy | zz | yz | xz | xy |
| --- | --- | --- | --- | --- | --- | --- | --- |
| 22.1 | A | -0.106 | 0.157 | -0.048 | -0.052 | -0.055 | 0.043 |
| 24.0 | A | 0.031 | -0.350 | 0.443 | 0.141 | 0.030 | 0.131 |
| 27.8 | A | 0.005 | 0.133 | -0.096 | -0.030 | -0.003 | -0.033 |
| 30.0 | A | 0.010 | 0.248 | -0.465 | -0.060 | 0.003 | -0.036 |
| 33.9 | A | -0.013 | 0.043 | -0.066 | 0.076 | 0.196 | 0.030 |
| 34.7 | A | -0.007 | -0.042 | 0.173 | 0.050 | 0.081 | 0.088 |
| 36.2 | A | 0.128 | 0.086 | -0.221 | -0.008 | 0.038 | -0.009 |
| 40.4 | A | 0.157 | -0.047 | -0.221 | -0.075 | -0.116 | -0.095 |
| 41.1 | A | 0.122 | -0.202 | 0.119 | 0.048 | -0.027 | 0.033 |
| 45.1 | A | -0.053 | 0.048 | -0.120 | -0.028 | 0.033 | 0.108 |
| 47.4 | A | -0.007 | -0.042 | -0.098 | -0.034 | -0.064 | -0.045 |
| 49.3 | A | 0.064 | 0.031 | -0.047 | 0.076 | 0.111 | -0.016 |
| 51.4 | A | -0.002 | 0.168 | -0.296 | -0.068 | -0.080 | -0.081 |
| 55.1 | A | 0.001 | 0.132 | -0.247 | -0.031 | -0.178 | -0.069 |
| 56.6 | A | -0.109 | -0.136 | 0.193 | 0.030 | 0.017 | -0.034 |
| 57.5 | A | 0.203 | -0.099 | -0.228 | -0.160 | 0.042 | -0.263 |
| 61.5 | A | -0.029 | 0.085 | -0.053 | 0.006 | -0.064 | -0.068 |
| 64.2 | A | -0.073 | 0.152 | -0.122 | -0.008 | 0.070 | -0.050 |
| 64.4 | A | -0.030 | -0.174 | 0.357 | 0.069 | -0.063 | 0.097 |
| 66.6 | A | -0.126 | 0.074 | -0.043 | 0.008 | -0.041 | 0.205 |
| 68.3 | A | -0.091 | 0.123 | 0.132 | 0.115 | 0.063 | 0.105 |
| 70.2 | A | -0.035 | -0.020 | 0.260 | 0.065 | -0.181 | 0.188 |
| 70.4 | A | -0.083 | -0.300 | 0.571 | 0.160 | 0.244 | 0.040 |
| 72.1 | A | -0.141 | 0.026 | 0.141 | 0.094 | 0.208 | -0.026 |
| 73.8 | A | 0.055 | 0.146 | -0.477 | 0.037 | -0.177 | -0.014 |
| 75.7 | A | -0.032 | 0.034 | -0.200 | 0.179 | 0.056 | 0.156 |
| 77.1 | A | -0.139 | -0.015 | 0.293 | -0.079 | -0.100 | 0.004 |
| 78.5 | A | 0.263 | -0.229 | 0.005 | -0.105 | -0.083 | -0.174 |
| 81.6 | A | 0.012 | -0.197 | 0.349 | 0.007 | 0.230 | 0.107 |
| 82.1 | A | 0.088 | -0.083 | 0.028 | -0.151 | -0.144 | 0.219 |
| 84.6 | A | 0.077 | 0.075 | -0.155 | -0.039 | 0.024 | -0.084 |
| 86.9 | A | 0.056 | -0.199 | 0.440 | -0.167 | 0.026 | 0.049 |
| 89.2 | A | -0.129 | 0.111 | 0.159 | 0.140 | -0.183 | 0.090 |
| 90.4 | A | 0.093 | -0.148 | 0.116 | 0.275 | -0.195 | -0.154 |
| 91.0 | A | 0.112 | 0.326 | -0.610 | 0.317 | -0.142 | -0.148 |
| 92.6 | A | -0.099 | 0.226 | -0.291 | -0.166 | 0.036 | 0.123 |
| 95.7 | A | -0.001 | 0.140 | -0.273 | 0.024 | -0.063 | -0.289 |
| 96.9 | A | 0.055 | -0.104 | 0.116 | 0.083 | -0.060 | -0.054 |
| 97.9 | A | 0.051 | -0.219 | 0.153 | -0.116 | -0.070 | -0.079 |
| 99.5 | A | -0.040 | -0.303 | 0.287 | 0.151 | -0.119 | 0.008 |
| 101.5 | A | -0.146 | 0.092 | 0.294 | 0.043 | 0.046 | -0.023 |
| 102.3 | A | 0.104 | -0.081 | 0.151 | 0.054 | -0.154 | 0.083 |
| 103.7 | A | -0.019 | -0.172 | 0.063 | 0.034 | 0.009 | 0.037 |
| 104.3 | A | 0.035 | -0.138 | 0.031 | -0.004 | 0.018 | 0.126 |
| 105.8 | A | 0.013 | -0.055 | 0.045 | 0.017 | 0.100 | -0.083 |
| 108.7 | A | 0.041 | -0.286 | 0.365 | -0.017 | -0.067 | -0.153 |
| 110.4 | A | -0.100 | -0.098 | -0.077 | -0.048 | 0.299 | 0.101 |
| 112.6 | A | -0.261 | 0.093 | -0.197 | 0.002 | 0.148 | 0.098 |
| 113.8 | A | -0.221 | -0.459 | -0.022 | -0.088 | -0.365 | -0.073 |
| 115.5 | A | 0.028 | -0.163 | 0.807 | -0.188 | -0.217 | -0.046 |
| 116.3 | A | 0.061 | -0.027 | 0.082 | 0.090 | -0.298 | 0.451 |
| 117.6 | A | 0.068 | -0.188 | 0.652 | -0.030 | -0.155 | -0.104 |
| 119.4 | A | 0.093 | -0.148 | 0.181 | -0.093 | 0.197 | 0.040 |
| 120.3 | A | -0.105 | 0.224 | -0.093 | -0.052 | -0.070 | 0.019 |
| 122.6 | A | 0.069 | -0.138 | 0.266 | 0.072 | -0.008 | -0.053 |
| 125.2 | A | 0.078 | -0.347 | 0.536 | 0.183 | -0.068 | -0.184 |
| 134.7 | A | -0.036 | -0.178 | 0.297 | -0.163 | -0.047 | -0.056 |
| 137.1 | A | 0.016 | 0.019 | -0.010 | 0.046 | 0.005 | 0.028 |
| 148.4 | A | 0.051 | 0.191 | 0.005 | 0.017 | -0.017 | 0.013 |
| 159.4 | A | -0.237 | -0.267 | -0.318 | -0.024 | 0.072 | 0.005 |
| 166.8 | A | 0.014 | 0.008 | 0.003 | -0.019 | -0.006 | 0.035 |
| 180.1 | A | 0.088 | 0.086 | 0.046 | 0.008 | -0.048 | -0.013 |
| 183.8 | A | -0.015 | -0.039 | -0.097 | -0.005 | 0.008 | 0.131 |
| 186.2 | A | 0.031 | 0.156 | 0.241 | 0.004 | -0.002 | 0.024 |
| 201.4 | A | 0.150 | 0.196 | 0.213 | -0.018 | -0.089 | -0.009 |
| 213.8 | A | -0.027 | -0.071 | -0.108 | 0.024 | -0.003 | 0.001 |
| 218.0 | A | 0.093 | 0.417 | 0.424 | -0.016 | -0.048 | -0.007 |
| 230.6 | A | -0.347 | -0.233 | -0.610 | -0.018 | -0.058 | 0.024 |
| 231.8 | A | -0.009 | -0.004 | -0.003 | -0.062 | -0.016 | 0.070 |
| 255.0 | A | 0.499 | 0.144 | 0.131 | 0.002 | 0.005 | -0.031 |
| 257.7 | A | -0.061 | -0.021 | -0.039 | -0.051 | -0.002 | -0.149 |
| 272.2 | A | 0.010 | -0.002 | -0.018 | -0.068 | 0.000 | 0.070 |
| 285.5 | A | -0.052 | 0.068 | -0.216 | -0.027 | -0.013 | 0.016 |
| 294.2 | A | 0.010 | 0.011 | 0.022 | -0.178 | 0.006 | 0.133 |
| 304.7 | A | 0.136 | 0.000 | 0.440 | -0.027 | -0.031 | -0.009 |
| 343.7 | A | -0.008 | -0.020 | 0.001 | -0.284 | -0.008 | 0.212 |
| 350.7 | A | 0.402 | 0.141 | 0.014 | -0.021 | 0.094 | 0.020 |
| 403.8 | A | -0.003 | 0.024 | 0.001 | 0.033 | 0.010 | -0.333 |
| 436.6 | A | -0.159 | -0.323 | -0.099 | -0.005 | 0.276 | -0.007 |
| 462.2 | A | 0.001 | 0.001 | 0.005 | -0.212 | 0.003 | 0.151 |
| 499.8 | A | -0.729 | -0.128 | -0.336 | -0.023 | -0.049 | -0.019 |
| 619.7 | A | 0.005 | -0.002 | 0.004 | 0.223 | -0.001 | 0.027 |
| 631.9 | A | 0.644 | 0.432 | 0.405 | 0.002 | -0.041 | 0.014 |
| 680.6 | A | -0.346 | -1.192 | -0.514 | -0.009 | -0.200 | -0.020 |
| 748.4 | A | -0.005 | 0.033 | 0.009 | -0.142 | 0.008 | -0.027 |
| 1602.1 | A | 1.214 | 1.389 | 1.884 | 0.592 | 0.133 | -0.584 |
| 1605.5 | A | 0.891 | 1.930 | 2.511 | -0.577 | -0.138 | 0.037 |
| 1606.3 | A | -0.429 | 0.308 | -0.257 | 0.768 | 0.359 | -0.084 |
| 1607.0 | A | -1.151 | -1.800 | -2.476 | -0.582 | 0.744 | -0.166 |
| 1608.4 | A | -0.117 | 0.211 | 0.447 | 0.957 | 0.077 | -0.488 |
| 1609.1 | A | 0.791 | 0.988 | 1.239 | -0.058 | 0.478 | -0.487 |
| 1610.5 | A | -0.534 | -1.318 | -1.699 | 0.790 | -0.185 | 0.111 |
| 1610.7 | A | -0.013 | -0.601 | -0.800 | -1.075 | -0.117 | 0.009 |

## The lines of a powder

A powder sees only a tensor's mean a and its anisotropy γ, summed in squares over any partners. The activity, here for each primitive cell, is 45a² + 7γ², and the depolarisation ratio is 3γ²/(45a² + 4γ²), which is 0.75 unless the mode keeps the whole symmetry. For the strongest line, at 24 cm⁻¹ (A), a² = 0.0017 and γ² = 0.5854 Å⁴/amu, so 45a² + 7γ² = 4.17. A line's area is the activity times (ν₀ − ν)⁴ (n + 1)/ν, where ν₀ is the laser's 18,797 cm⁻¹ and n is the mode's occupation, here 8.185 at 300 K. These modes include polar ones. Light that is sent straight back makes a wave along its own path, whose field mixes those modes and moves some of their scattering to other frequencies. So the waves were found for 300 directions, and each one's scattering was shared among the modes that it is made of, with a weight of 1/(1 + (Δ/15 cm⁻¹)⁴) for its distance Δ from each. That usually lowers a polar line's activity, and mixing can raise it. The depolarisation ratios are those of the plain tensors. For this line the activity that is seen becomes 4.17. As the share of the light that is sent straight back, this line's is 180 × 10⁻⁹ per cm and steradian.

| cm⁻¹ | Symmetry | a² | γ² | Activity (Å⁴/amu) | Activity seen | Depolarisation | Area (strongest = 100) | Kinetic energy and motion |
| --- | --- | --- | --- | --- | --- | --- | --- | --- |
| 22.1 | A | 0 | 0.0800 | 0.560 | 0.565 | 0.75 | 16.0 | O 94%; shifts O₂ groups |
| 24.0 | A | 0.0017 | 0.585 | 4.17 | 4.17 | 0.73 | 100.0 | O 94%; shifts O₂ groups |
| 27.8 | A | 0.0002 | 0.0454 | 0.327 | 0.323 | 0.72 | 5.8 | O 94%; shifts O₂ groups |
| 30.0 | A | 0.0048 | 0.410 | 3.09 | 3.11 | 0.66 | 48.4 | O 92%; shifts O₂ groups |
| 33.9 | A | 0.0001 | 0.144 | 1.01 | 1.01 | 0.74 | 12.5 | O 91%; shifts O₂ groups |
| 34.7 | A | 0.0017 | 0.0901 | 0.708 | 0.749 | 0.62 | 8.8 | O 89%; shifts O₂ groups |
| 36.2 | A | 0 | 0.114 | 0.797 | 0.757 | 0.75 | 8.2 | O 89%; shifts O₂ groups |
| 40.4 | A | 0.0014 | 0.192 | 1.41 | 1.35 | 0.69 | 11.9 | O 85%; shifts O₂ groups |
| 41.1 | A | 0.0002 | 0.116 | 0.821 | 0.861 | 0.74 | 7.3 | O 73%, Br 26%; shifts O₂ groups |
| 45.1 | A | 0.0017 | 0.0621 | 0.513 | 0.525 | 0.57 | 3.7 | O 58%, Br 37% |
| 47.4 | A | 0.0024 | 0.0282 | 0.306 | 0.312 | 0.38 | 2.0 | O 67%, Br 30% |
| 49.3 | A | 0.0003 | 0.0647 | 0.464 | 0.440 | 0.72 | 2.6 | Br 49%, O 47% |
| 51.4 | A | 0.0019 | 0.218 | 1.61 | 1.65 | 0.68 | 9.2 | O 73%, Br 20%; shifts O₂ groups |
| 55.1 | A | 0.0014 | 0.223 | 1.63 | 1.46 | 0.70 | 7.1 | O 78%, Br 18%; shifts O₂ groups |
| 56.6 | A | 0.0003 | 0.107 | 0.763 | 1.04 | 0.73 | 4.8 | O 94%; shifts O₂ groups |
| 57.5 | A | 0.0017 | 0.436 | 3.13 | 3.18 | 0.72 | 14.3 | O 88% |
| 61.5 | A | 0 | 0.0430 | 0.301 | 0.263 | 0.75 | 1.0 | O 48%, Br 48% |
| 64.2 | A | 0.0002 | 0.0866 | 0.615 | 0.874 | 0.73 | 3.2 | Br 50%, O 48% |
| 64.4 | A | 0.0026 | 0.280 | 2.08 | 1.58 | 0.68 | 5.7 | O 79%, Br 19%; shifts O₂ groups |
| 66.6 | A | 0.0010 | 0.162 | 1.18 | 1.18 | 0.70 | 4.0 | O 84%, Br 15% |
| 68.3 | A | 0.0029 | 0.132 | 1.06 | 1.40 | 0.60 | 4.6 | O 75%, Br 24% |
| 70.2 | A | 0.0046 | 0.300 | 2.30 | 2.71 | 0.64 | 8.4 | O 93% |
| 70.4 | A | 0.0040 | 0.877 | 6.32 | 6.37 | 0.71 | 19.6 | O 85% |
| 72.1 | A | 0.0001 | 0.219 | 1.54 | 1.56 | 0.75 | 4.6 | O 51%, Br 42% |
| 73.8 | A | 0.0085 | 0.438 | 3.45 | 2.73 | 0.62 | 7.7 | O 65%, Br 28% |
| 75.7 | A | 0.0044 | 0.222 | 1.75 | 1.87 | 0.61 | 5.0 | O 57%, Br 38% |
| 77.1 | A | 0.0022 | 0.197 | 1.48 | 1.42 | 0.67 | 3.7 | O 80%, Br 18% |
| 78.5 | A | 0.0002 | 0.327 | 2.29 | 2.14 | 0.75 | 5.4 | O 75%, Br 21% |
| 81.6 | A | 0.0030 | 0.421 | 3.08 | 3.18 | 0.69 | 7.5 | O 89%; turns O₂ groups |
| 82.1 | A | 0.0001 | 0.297 | 2.09 | 2.13 | 0.75 | 4.9 | O 85% |
| 84.6 | A | 0 | 0.0805 | 0.564 | 0.716 | 0.75 | 1.6 | O 53%, Br 37% |
| 86.9 | A | 0.0098 | 0.403 | 3.26 | 3.53 | 0.59 | 7.4 | O 77%, Br 16% |
| 89.2 | A | 0.0022 | 0.255 | 1.89 | 1.93 | 0.68 | 3.9 | O 86% |
| 90.4 | A | 0.0004 | 0.476 | 3.35 | 4.26 | 0.74 | 8.3 | O 93% |
| 91.0 | A | 0.0033 | 1.15 | 8.20 | 6.68 | 0.73 | 12.9 | O 85% |
| 92.6 | A | 0.0030 | 0.338 | 2.50 | 2.44 | 0.68 | 4.5 | O 44%, Br 29%, Ga 19% |
| 95.7 | A | 0.0020 | 0.397 | 2.87 | 2.86 | 0.71 | 5.0 | O 57%, Br 40% |
| 96.9 | A | 0.0005 | 0.0788 | 0.575 | 0.577 | 0.70 | 1.0 | O 77%, Br 17% |
| 97.9 | A | 0 | 0.185 | 1.30 | 1.30 | 0.75 | 2.2 | O 67%, Br 25% |
| 99.5 | A | 0.0004 | 0.374 | 2.63 | 2.59 | 0.74 | 4.2 | O 48%, Br 44% |
| 101.5 | A | 0.0064 | 0.159 | 1.40 | 1.50 | 0.52 | 2.4 | Br 60%, O 30% |
| 102.3 | A | 0.0034 | 0.146 | 1.17 | 1.13 | 0.59 | 1.8 | Br 56%, O 41% |
| 103.7 | A | 0.0018 | 0.0506 | 0.435 | 0.522 | 0.53 | 0.8 | Br 58%, O 36% |
| 104.3 | A | 0.0006 | 0.0783 | 0.574 | 0.473 | 0.69 | 0.7 | O 58%, Br 28% |
| 105.8 | A | 0 | 0.0590 | 0.413 | 0.431 | 0.75 | 0.6 | Br 42%, O 41% |
| 108.7 | A | 0.0016 | 0.402 | 2.89 | 2.90 | 0.72 | 4.1 | O 90% |
| 110.4 | A | 0.0084 | 0.307 | 2.53 | 2.63 | 0.57 | 3.6 | O 88% |
| 112.6 | A | 0.0148 | 0.201 | 2.07 | 1.92 | 0.41 | 2.5 | O 53%, Br 34% |
| 113.8 | A | 0.0547 | 0.582 | 6.54 | 6.35 | 0.36 | 8.2 | Br 52%, O 38% |
| 115.5 | A | 0.0502 | 1.05 | 9.58 | 11.2 | 0.49 | 14.0 | O 52%, Br 32% |
| 116.3 | A | 0.0015 | 0.910 | 6.44 | 6.97 | 0.74 | 8.6 | O 95%; turns O₂ groups |
| 117.6 | A | 0.0313 | 0.663 | 6.05 | 4.16 | 0.49 | 5.1 | O 46%, Br 37% |
| 119.4 | A | 0.0018 | 0.235 | 1.72 | 1.54 | 0.69 | 1.8 | O 73%, Br 25% |
| 120.3 | A | 0.0001 | 0.128 | 0.900 | 1.01 | 0.75 | 1.2 | Br 61%, O 33% |
| 122.6 | A | 0.0043 | 0.147 | 1.22 | 1.19 | 0.57 | 1.3 | Br 77%, O 16% |
| 125.2 | A | 0.0079 | 0.800 | 5.96 | 5.95 | 0.68 | 6.5 | O 85%; turns O₂ groups |
| 134.7 | A | 0.0008 | 0.275 | 1.96 | 1.94 | 0.73 | 1.9 | O 93%; shifts O₂ groups |
| 137.1 | A | 0.0001 | 0.0094 | 0.0689 | 0.122 | 0.69 | 0.1 | Ca 66%, Br 25% |
| 148.4 | A | 0.0067 | 0.0304 | 0.517 | 0.442 | 0.21 | 0.4 | Ca 63%, Br 17% |
| 159.4 | A | 0.0752 | 0.0225 | 3.54 | 3.92 | 0.02 | 2.8 | Ca 62%, Br 19% |
| 166.8 | A | 0.0001 | 0.0050 | 0.0378 | 0.0548 | 0.65 | 0.0 | Ca 64%, Ga 20% |
| 180.1 | A | 0.0054 | 0.0094 | 0.309 | 0.308 | 0.10 | 0.2 | Ca 82% |
| 183.8 | A | 0.0026 | 0.0567 | 0.512 | 0.600 | 0.50 | 0.3 | Ca 82% |
| 186.2 | A | 0.0203 | 0.0353 | 1.16 | 1.03 | 0.10 | 0.6 | Ca 52%, Ga 27%, O 18% |
| 201.4 | A | 0.0348 | 0.0282 | 1.76 | 1.57 | 0.05 | 0.8 | Ca 76% |
| 213.8 | A | 0.0047 | 0.0067 | 0.259 | 0.888 | 0.08 | 0.4 | Ca 72% |
| 218.0 | A | 0.0970 | 0.115 | 5.17 | 4.72 | 0.07 | 2.0 | Ca 53%, Br 40% |
| 230.6 | A | 0.157 | 0.125 | 7.96 | 5.34 | 0.05 | 2.1 | Ca 53%, Br 32% |
| 231.8 | A | 0 | 0.0271 | 0.191 | 1.57 | 0.74 | 0.6 | Ca 70%, Ga 22% |
| 255.0 | A | 0.0667 | 0.134 | 3.94 | 3.30 | 0.11 | 1.1 | O 69%, Ca 17% |
| 257.7 | A | 0.0016 | 0.0758 | 0.604 | 1.36 | 0.60 | 0.4 | O 42%, Ga 29%, Ca 19% |
| 272.2 | A | 0 | 0.0291 | 0.204 | 0.275 | 0.75 | 0.1 | Ga 48%, Ca 20%, Br 18% |
| 285.5 | A | 0.0044 | 0.0647 | 0.652 | 0.729 | 0.42 | 0.2 | Ca 63%, Ga 26% |
| 294.2 | A | 0.0002 | 0.149 | 1.05 | 1.10 | 0.74 | 0.3 | O 62%, Ca 23% |
| 304.7 | A | 0.0370 | 0.157 | 2.76 | 2.69 | 0.21 | 0.7 | Ca 39%, Ga 36% |
| 343.7 | A | 0.0001 | 0.378 | 2.65 | 2.66 | 0.75 | 0.6 | O 74%, Ga 21% |
| 350.7 | A | 0.0345 | 0.146 | 2.58 | 2.67 | 0.21 | 0.5 | O 79% |
| 403.8 | A | 0.0001 | 0.338 | 2.37 | 1.91 | 0.75 | 0.3 | O 86% |
| 436.6 | A | 0.0375 | 0.270 | 3.58 | 3.92 | 0.29 | 0.6 | O 87% |
| 462.2 | A | 0 | 0.203 | 1.42 | 1.32 | 0.75 | 0.2 | O 88% |
| 499.8 | A | 0.158 | 0.289 | 9.13 | 6.37 | 0.10 | 0.8 | O 81% |
| 619.7 | A | 0 | 0.151 | 1.06 | 2.28 | 0.75 | 0.2 | O 86%; stretches Ga–O |
| 631.9 | A | 0.244 | 0.0567 | 11.4 | 10.5 | 0.02 | 1.0 | O 92%; stretches Ga–O |
| 680.6 | A | 0.468 | 0.722 | 26.1 | 22.4 | 0.09 | 1.9 | O 87%; stretches Ga–O |
| 748.4 | A | 0.0001 | 0.0635 | 0.451 | 0.429 | 0.73 | 0.0 | O 96%; stretches Ga–O |
| 1602.1 | A | 2.24 | 2.49 | 118 | 118 | 0.07 | 3.3 | O 100%; stretches O–O |
| 1605.5 | A | 3.16 | 3.08 | 164 | 164 | 0.06 | 4.5 | O 100%; stretches O–O |
| 1606.3 | A | 0.0158 | 2.62 | 19.1 | 19.2 | 0.70 | 0.5 | O 100%; stretches O–O |
| 1607.0 | A | 3.27 | 4.08 | 176 | 176 | 0.07 | 4.8 | O 100%; stretches O–O |
| 1608.4 | A | 0.0326 | 3.72 | 27.5 | 27.5 | 0.68 | 0.8 | O 100%; stretches O–O |
| 1609.1 | A | 1.01 | 1.56 | 56.4 | 56.5 | 0.09 | 1.6 | O 100%; stretches O–O |
| 1610.5 | A | 1.40 | 3.07 | 84.6 | 84.6 | 0.12 | 2.3 | O 100%; stretches O–O |
| 1610.7 | A | 0.222 | 4.01 | 38.1 | 38.1 | 0.46 | 1.0 | O 100%; stretches O–O |

The Raman tensors are static ones, which hold for a laser well below the crystal's electronic transitions. On its k-mesh, r²SCAN+rVV10 gives a gap of 2.05 eV and a smallest direct gap of 2.12 eV. The HSE06 run for the field gives a gap of 3.37 eV on its own mesh. The laser's 2.33 eV lies within the range of these gaps, so the light may be absorbed, and the scattering may be resonant or nearly so.

These gaps are only a guide to where absorption starts, since semilocal functionals tend to make gaps too small, a k-mesh can miss the band edges, and excitons are left out. The modes' frequencies and symmetries don't depend on the laser, but the strengths are those of scattering far from resonance, and a spectrum measured with this laser may have different ones.

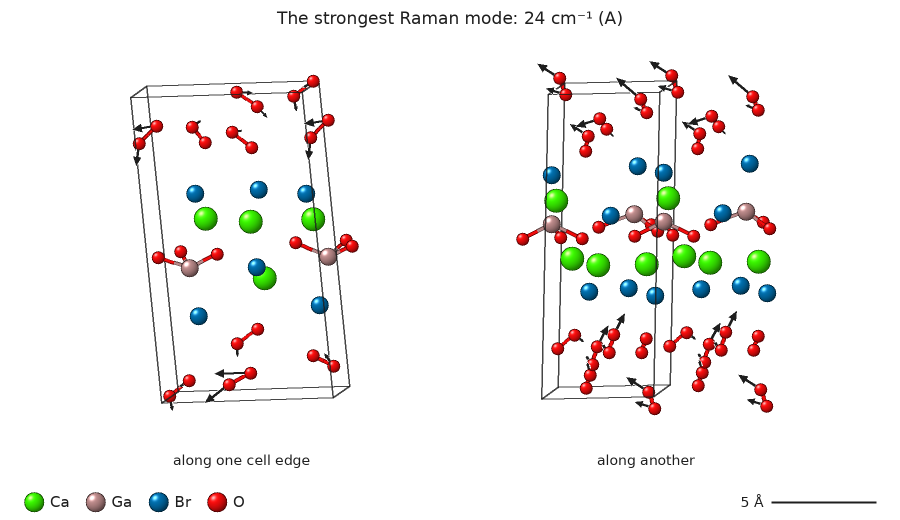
The strongest Raman mode of polymorph S15 of Ca2GaBr3O10, at 24 cm⁻¹ (A). Its kinetic energy and motion: O 94%; shifts O₂ groups. The arrows give the atoms' displacements, much enlarged and seen along two edges of the cell. Those under 15% of the largest are left out.

With each line a Lorentzian of 6 cm⁻¹, an assumed width, the spectrum's peaks are as follows, in % of the tallest.

| cm⁻¹ | Height |
| --- | --- |
| 24 | 100.0 |
| 30 | 68.6 |
| 40 | 30.0 |
| 57 | 27.1 |
| 70 | 38.5 |
| 81 | 22.7 |
| 90 | 29.8 |
| 116 | 30.3 |
| 134 | 3.7 |
| 148 | 1.3 |
| 160 | 2.8 |
| 185 | 1.0 |
| 201 | 0.9 |
| 218 | 2.0 |
| 231 | 2.3 |
| 256 | 1.2 |
| 272 | 0.2 |
| 286 | 0.3 |
| 294 | 0.4 |
| 305 | 0.6 |
| 344 | 0.6 |
| 350 | 0.6 |
| 404 | 0.3 |
| 436 | 0.5 |
| 462 | 0.2 |
| 500 | 0.6 |
| 620 | 0.2 |
| 632 | 0.8 |
| 681 | 1.5 |
| 1607 | 10.2 |

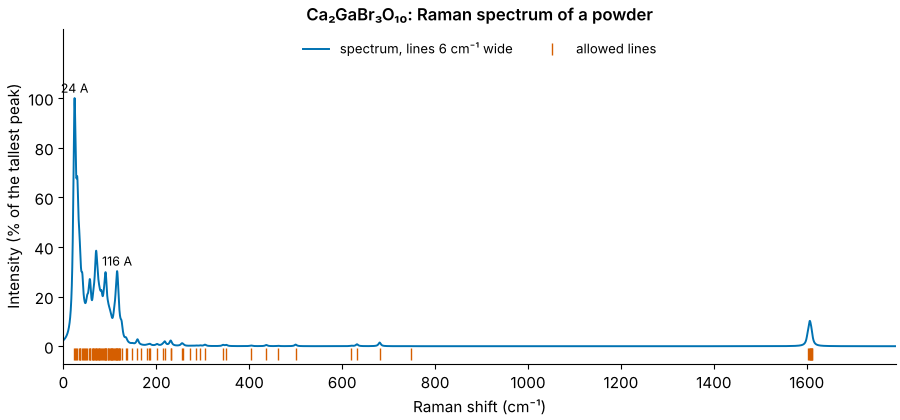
The Stokes Raman spectrum of a powder of polymorph S15 of Ca2GaBr3O10, for a laser at 532 nm and 300 K, with resonance left out, with an assumed width of 6 cm⁻¹. The ticks mark every real line that symmetry allows.

## Error bars

Strong modes were repeated from a mesh of 4×3×2, which returned:

| cm⁻¹ | Symmetry | Q | At +Q | At −Q |
| --- | --- | --- | --- | --- |
| 91.0 | A | 0.2438 | 2.454780 2.557046 2.289099 0.007012 -0.014113 -0.013028 | 2.453696 2.553927 2.294916 0.003961 -0.012759 -0.011608 |
| 1607.0 | A | 0.2489 | 2.449166 2.547247 2.280767 0.002621 -0.010134 -0.013041 | 2.460486 2.564952 2.305294 0.008186 -0.017437 -0.011414 |

For the mode at 91 cm⁻¹ (A), the tensor above, which is averaged over the symmetry, has a summed square of 0.7772 Å⁴/amu. Times (8πQ/V)², with V = 642.24 Å³, that is 7.074e-05 for the change in ε∞. The repeat gives 7.106e-05, which differs by 1%, rounded up. For the mode at 1607 cm⁻¹ (A), the tensor above, which is averaged over the symmetry, has a summed square of 12.54 Å⁴/amu. Times (8πQ/V)², with V = 642.24 Å³, that is 0.00119 for the change in ε∞. The repeat gives 0.001217, which differs by 3%, rounded up. The areas are uncertain by about as much.

The error bars are numerical, and rounded up. They leave out the functional's own error, which is usually the larger, and all effects of temperature.

```
Our DFT code, HSE06 with spin, ε∞ of a frozen mode: 32 atoms (P1 at rest), 3×2×1 k-points, 500 eV, 73 s (median of 321 runs) on one NVIDIA H100 GPU
Our DFT code, HSE06 with spin, ε∞ of a frozen mode: 32 atoms (P1 at rest), 3×2×1 k-points, 500 eV, 97.4 min (median of 2 runs) on 12 CPU threads (AMD EPYC 7R13 Processor)
Our DFT code, HSE06 with spin, ε∞ of a frozen mode, from a finer mesh: 32 atoms (P1 at rest), 4×3×2 k-points, 500 eV, 4.2 min (median of 8 runs) on one NVIDIA H100 GPU
```

## Limits

The polarisability is the static one. Widths are assumed, and overtones and longitudinal lines are left out.
